# Adsorption of small molecules: YMnCNO3, polymorph S17

The nominal charges in YMnCNO3 are Y +3, Mn +2, C +4, N -3 and O -2.

## Set-up

The slabs are cut from polymorph S17, as DFT relaxed it. Its indices are those of the surface energies.

The adsorption energy is E = E_both − E_slab − E_molecule, which is negative where the molecule binds. It bears on how the crystal takes to air, and on its use as a sensor or a catalyst.

The face is (0 1 −1), on its best cut. It is the upper side of the (0 1 −1) slab, whose other side differs and isn't searched. It is in a slab of 112 atoms whose surface cell is 7.16 by 17.34 Å at 85.3°, with one molecule in it. The sites are searched in PET-MAD, an open machine-learned potential trained on r²SCAN, with the D3 dispersion correction added. D3 alone treats Mn as Cu. In each try the molecule is turned at random, lowered at a random place until it touches, and relaxed together with 22 of the slab's atoms. Those over 4 Å under the top are held. So are the magnetic atoms and their nearest neighbours, out to 1.15 times each one's shortest distance, where PET-OMat had relaxed them, since PET-MAD has no spin. Any binding to them is therefore unsure, in either direction. Water is also started split, as OH and H. A molecule counts as split if its own bonds have changed. After each try the molecule is taken away and the face relaxed again. If that lies over 0.05 eV under the clean face, the molecule has also set off a change of the face, and E_slab is the changed face's energy. A try doesn't count if it gains over 6 eV, if it only swaps an H with the slab, or if the molecule or a piece of it ends over 4.5 Å from the slab.

## The search

PET-MAD returned −977.0079 eV for the clean slab, and the following for the molecules alone.

| Molecule | Energy (eV) | Bonds (Å) |
| --- | --- | --- |
| H₂O | −15.3019 | O–H 0.96, O–H 0.96 |
| CO₂ | −24.7570 | C–O 1.16, C–O 1.16 |
| CO | −16.0395 | O–C 1.13 |
| NH₃ | −20.7768 | N–H 1.01, N–H 1.01, N–H 1.01 |

### H₂O

The contacts are the shortest distance from each of the molecule's elements to the slab, and name the molecule's atom first. The height is its mean above the face's outermost atom.

| Started | Ended | Energy (eV) | E_slab (eV) | Adsorption energy (eV) | Its bonds (Å) | Closest contacts (Å) | Height (Å) | Face's largest move (Å) | Counts |
| --- | --- | --- | --- | --- | --- | --- | --- | --- | --- |
| whole | whole | −993.7675 | −977.0079 | −1.458 | O–H 0.96, O–H 0.97 | O–Mn 1.99, H–O 2.30 | 1.00 | 0.02 | yes |
| whole | whole | −993.7673 | −977.0079 | −1.457 | O–H 0.96, O–H 0.97 | O–Mn 1.98, H–O 2.36 | 0.98 | 0.02 | yes |
| whole | whole | −993.7656 | −977.0079 | −1.456 | O–H 0.96, O–H 0.97 | O–Mn 1.99, H–O 2.26 | 0.98 | 0.03 | yes |
| split | whole | −993.7654 | −977.0079 | −1.456 | O–H 0.96, O–H 0.97 | O–Mn 1.99, H–O 2.25 | 1.00 | 0.03 | yes |
| whole | whole | −993.7412 | −977.0079 | −1.431 | O–H 0.96, O–H 0.97 | O–Mn 1.99, H–O 2.28 | 1.10 | 0.04 | yes |
| whole | whole | −993.7404 | −977.0079 | −1.431 | O–H 0.96, O–H 0.97 | O–Mn 1.99, H–O 2.26 | 1.10 | 0.04 | yes |
| whole | whole | −993.6461 | −977.0079 | −1.336 | O–H 0.96, O–H 0.97 | O–Mn 1.99, H–O 2.37 | 1.09 | 0.03 | yes |
| split | whole | −993.6451 | −977.0079 | −1.335 | O–H 0.96, O–H 0.97 | O–Mn 1.99, H–Mn 2.40 | 1.10 | 0.02 | yes |
| whole | whole | −993.4633 | −977.0079 | −1.154 | O–H 0.96, O–H 0.97 | H–O 1.91, O–Y 2.45 | 1.08 | 0.08 | yes |
| whole | whole | −993.3416 | −977.0079 | −1.032 | O–H 0.97, O–H 0.98 | H–O 1.90, O–Mn 2.03 | 1.05 | 0.02 | yes |
| split | split | −993.1360 | −977.0079 | −0.826 | O–H 0.97 | H–Mn 1.51, O–Mn 1.76 | 0.55 | 0.03 | yes |
| whole | whole | −993.0821 | −977.0079 | −0.772 | O–H 0.97, O–H 0.97 | H–O 2.08, O–Y 2.43 | 1.78 | 0.09 | yes |
| whole | whole | −993.0278 | −977.0079 | −0.718 | O–H 0.96, O–H 0.99 | H–O 1.82, O–Y 2.44 | 1.78 | 0.13 | yes |
| whole | whole | −993.0277 | −977.0079 | −0.718 | O–H 0.96, O–H 0.99 | H–O 1.82, O–Y 2.44 | 1.79 | 0.13 | yes |
| whole | whole | −993.0194 | −977.0079 | −0.710 | O–H 0.96, O–H 0.99 | H–O 1.75, O–Y 2.44 | 1.77 | 0.13 | yes |
| whole | whole | −992.9803 | −977.0079 | −0.670 | O–H 0.97, O–H 0.97 | H–N 2.23, O–Y 2.46 | 1.84 | 0.13 | yes |
| split | split | −992.9226 | −977.0079 | −0.613 | O–H 0.96 | H–O 1.00, O–Y 2.12 | 1.56 | 0.33 | yes |
| split | split | −992.8992 | −977.0079 | −0.589 | O–H 0.97 | H–O 0.97, O–Mn 1.78 | 0.75 | 0.14 | yes |
| split | split | −992.8517 | −977.0079 | −0.542 | O–H 0.96 | H–O 1.01, O–Y 2.12 | 1.60 | 0.35 | yes |
| split | split | −992.6155 | −977.0079 | −0.306 | O–H 0.97 | H–Mn 1.49, O–Mn 1.74 | −0.55 | 0.02 | yes |
| split | split | −992.6120 | −977.0079 | −0.302 | O–H 0.96 | H–O 0.96, O–Y 2.24 | 0.73 | 0.34 | yes |
| split | split | −992.5317 | −977.0079 | −0.222 | O–H 0.97 | H–Mn 1.50, O–Mn 1.74 | −0.05 | 0.03 | yes |
| whole | whole | −992.4889 | −977.0079 | −0.179 | O–H 0.96, O–H 0.97 | H–N 2.03, O–N 2.98 | 2.68 | 0.04 | yes |
| split | split | −989.5398 | −977.0079 | 2.770 | O–H 0.96 | O–Y 2.03, H–Y 2.14 | 1.57 | 1.24 | yes |
| split | split | −989.2803 | −977.0079 | 3.029 | O–H 1.03 | O–O 1.48, H–O 1.91 | 0.78 | 0.21 | yes |
| split | split | −989.2802 | −977.0079 | 3.030 | O–H 1.03 | O–O 1.48, H–O 1.91 | 0.78 | 0.21 | yes |
| split | split | −989.0782 | −977.0079 | 3.232 | H–H 0.75 | O–N 1.40, H–N 2.58 | 1.54 | 0.25 | yes |
| split | split | −988.5742 | −977.0079 | 3.736 | O–H 1.00 | H–Mn 1.53, O–O 2.34 | 0.23 | 0.17 | yes, though still falling |

### CO₂

| Started | Ended | Energy (eV) | E_slab (eV) | Adsorption energy (eV) | Its bonds (Å) | Closest contacts (Å) | Height (Å) | Face's largest move (Å) | Counts |
| --- | --- | --- | --- | --- | --- | --- | --- | --- | --- |
| whole | whole | −1003.2863 | −977.0079 | −1.521 | C–O 1.22, C–O 1.24 | C–Mn 1.93, O–Mn 1.97 | 0.88 | 0.02 | yes |
| whole | whole | −1002.7179 | −977.0079 | −0.953 | C–O 1.15, C–O 1.17 | O–Mn 2.07, C–O 2.91 | 1.70 | 0.02 | yes |
| whole | whole | −1002.7166 | −977.0079 | −0.952 | C–O 1.15, C–O 1.17 | O–Mn 2.06, C–O 2.99 | 1.74 | 0.01 | yes |
| whole | whole | −1002.6999 | −977.0079 | −0.935 | C–O 1.15, C–O 1.17 | O–Mn 2.06, C–Mn 3.03 | 1.73 | 0.02 | yes |
| whole | whole | −1002.6830 | −977.0079 | −0.918 | C–O 1.15, C–O 1.17 | O–Mn 2.07, C–Mn 2.97 | 1.58 | 0.02 | yes |
| whole | whole | −1002.4002 | −977.0079 | −0.635 | C–O 1.15, C–O 1.17 | O–Y 2.65, C–O 2.85 | 1.93 | 0.11 | yes |
| whole | whole | −1002.3954 | −977.0079 | −0.630 | C–O 1.16, C–O 1.17 | O–Mn 2.20, C–O 2.71 | 1.47 | 0.02 | yes |
| whole | whole | −1002.2898 | −977.0079 | −0.525 | C–O 1.15, C–O 1.17 | O–Y 2.66, C–O 2.99 | 2.56 | 0.10 | yes |
| whole | whole | −1002.2852 | −977.0079 | −0.520 | C–O 1.15, C–O 1.17 | O–Y 2.70, C–N 2.95 | 2.46 | 0.10 | yes |
| whole | whole | −1002.2851 | −977.0079 | −0.520 | C–O 1.15, C–O 1.17 | O–Y 2.66, C–O 2.86 | 2.54 | 0.10 | yes |
| whole | whole | −1002.2684 | −977.0079 | −0.503 | C–O 1.15, C–O 1.16 | O–Y 2.71, C–O 3.12 | 2.56 | 0.08 | yes |
| whole | whole | −1002.1899 | −977.0079 | −0.425 | C–O 1.16, C–O 1.16 | C–O 2.86, O–O 3.01 | 2.31 | 0.03 | yes |
| whole | whole | −1002.1324 | −977.0079 | −0.368 | C–O 1.16, C–O 1.16 | C–O 2.74, O–O 2.93 | 2.58 | 0.01 | yes |
| whole | whole | −1002.0919 | −977.0079 | −0.327 | C–O 1.16, C–O 1.16 | C–N 3.10, O–N 3.28 | 2.91 | 0.02 | yes |

### CO

| Started | Ended | Energy (eV) | E_slab (eV) | Adsorption energy (eV) | Its bonds (Å) | Closest contacts (Å) | Height (Å) | Face's largest move (Å) | Counts |
| --- | --- | --- | --- | --- | --- | --- | --- | --- | --- |
| whole | whole | −995.4704 | −977.0079 | −2.423 | O–C 1.15 | C–Mn 1.76, O–Mn 2.91 | 1.25 | 0.02 | yes |
| whole | whole | −995.4703 | −977.0079 | −2.423 | O–C 1.15 | C–Mn 1.76, O–Mn 2.91 | 1.26 | 0.03 | yes |
| whole | whole | −995.4700 | −977.0079 | −2.423 | O–C 1.15 | C–Mn 1.76, O–Mn 2.91 | 1.26 | 0.02 | yes |
| whole | whole | −995.2129 | −977.0079 | −2.166 | O–C 1.18 | C–Mn 1.72, O–Mn 2.32 | 0.70 | 0.04 | yes |
| whole | whole | −993.8014 | −977.0079 | −0.754 | O–C 1.14 | O–Mn 1.92, C–Mn 3.06 | 1.40 | 0.03 | yes |
| whole | whole | −993.7984 | −977.0079 | −0.751 | O–C 1.14 | O–Mn 1.93, C–Mn 3.06 | 1.37 | 0.02 | yes |
| whole | whole | −993.4927 | −977.0079 | −0.445 | O–C 1.12 | C–Y 2.73, O–O 3.48 | 1.84 | 0.05 | yes |
| whole | whole | −993.3590 | −977.0079 | −0.312 | O–C 1.12 | C–Y 2.76, O–O 3.73 | 2.61 | 0.10 | yes |
| whole | whole | −993.3525 | −977.0079 | −0.305 | O–C 1.12 | C–Y 2.79, O–O 3.37 | 2.53 | 0.10 | yes |
| whole | whole | −993.2066 | −977.0079 | −0.159 | O–C 1.13 | C–N 3.22, O–N 3.46 | 2.88 | 0.04 | yes |
| whole | whole | −993.1986 | −977.0079 | −0.151 | O–C 1.13 | C–O 3.35, O–O 3.42 | 2.78 | 0.03 | yes |
| whole | whole | −993.1974 | −977.0079 | −0.150 | O–C 1.13 | C–N 3.32, O–N 3.59 | 3.22 | 0.02 | yes |
| whole | whole | −993.1715 | −977.0079 | −0.124 | O–C 1.13 | C–O 3.15, O–O 3.30 | 3.01 | 0.03 | yes |
| whole | whole | −993.1509 | −977.0079 | −0.104 | O–C 1.13 | C–O 3.00, O–O 3.18 | 2.80 | 0.02 | yes |

### NH₃

| Started | Ended | Energy (eV) | E_slab (eV) | Adsorption energy (eV) | Its bonds (Å) | Closest contacts (Å) | Height (Å) | Face's largest move (Å) | Counts |
| --- | --- | --- | --- | --- | --- | --- | --- | --- | --- |
| whole | whole | −999.7462 | −977.0079 | −1.962 | N–H 1.01, N–H 1.01, N–H 1.02 | N–Mn 1.99, H–O 2.50 | 1.17 | 0.03 | yes |
| whole | whole | −999.7452 | −977.0079 | −1.961 | N–H 1.01, N–H 1.01, N–H 1.02 | N–Mn 1.99, H–O 2.49 | 1.17 | 0.02 | yes |
| whole | whole | −999.7444 | −977.0079 | −1.960 | N–H 1.01, N–H 1.02, N–H 1.02 | N–Mn 2.00, H–Mn 2.51 | 1.16 | 0.03 | yes |
| whole | whole | −999.7434 | −977.0079 | −1.959 | N–H 1.01, N–H 1.02, N–H 1.02 | N–Mn 1.99, H–Mn 2.51 | 1.16 | 0.02 | yes |
| whole | whole | −999.2747 | −977.0079 | −1.490 | N–H 1.01, N–H 1.02, N–H 1.02 | N–Mn 2.00, H–Mn 2.53 | 1.32 | 0.04 | yes |
| whole | whole | −998.9076 | −977.0079 | −1.123 | N–H 1.02, N–H 1.02, N–H 1.02 | H–O 2.19, N–Y 2.55 | 1.35 | 0.09 | yes |
| whole | whole | −998.6657 | −977.0079 | −0.881 | N–H 1.01, N–H 1.01, N–H 1.01 | N–Y 2.47, H–O 2.58 | 2.10 | 0.14 | yes |
| whole | whole | −998.6613 | −977.0079 | −0.877 | N–H 1.01, N–H 1.01, N–H 1.01 | N–Y 2.48, H–O 2.64 | 2.11 | 0.15 | yes |
| whole | whole | −998.6526 | −977.0079 | −0.868 | N–H 1.01, N–H 1.01, N–H 1.01 | N–Y 2.49, H–O 2.61 | 2.17 | 0.18 | yes |
| whole | whole | −997.9860 | −977.0079 | −0.201 | N–H 1.01, N–H 1.02, N–H 1.02 | H–O 2.07, N–O 3.09 | 2.48 | 0.04 | yes, though still falling |
| whole | whole | −997.9159 | −977.0079 | −0.131 | N–H 1.01, N–H 1.01, N–H 1.02 | H–O 2.07, N–O 3.09 | 2.89 | 0.03 | yes |
| whole | whole | −997.9041 | −977.0079 | −0.119 | N–H 1.01, N–H 1.01, N–H 1.01 | H–N 2.36, N–N 3.32 | 3.13 | 0.03 | yes |
| whole | whole | −997.8813 | −977.0079 | −0.097 | N–H 1.01, N–H 1.01, N–H 1.02 | H–O 2.29, N–O 3.28 | 2.59 | 0.03 | yes |
| whole | whole | −997.8716 | −977.0079 | −0.087 | N–H 1.01, N–H 1.01, N–H 1.01 | H–O 2.37, N–O 3.38 | 2.92 | 0.03 | yes |

For the most strongly bound try, CO, E = −995.4704 − (−977.0079) − (−16.0395) = −2.423 eV. The whole search took 9 minutes on a machine with 60 CPU cores.

## Result

| Molecule | PET-MAD (eV) | Closest contacts (Å) |
| --- | --- | --- |
| CO | −2.42 | C–Mn 1.76, O–Mn 2.91 |
| NH₃ | −1.96 | N–Mn 1.99, H–O 2.50 |
| CO₂ | −1.52 | C–Mn 1.93, O–Mn 1.97 |
| H₂O | −1.46 | O–Mn 1.99, H–O 2.30 |
| H₂O, split | −0.83 | H–Mn 1.51, O–Mn 1.76 |

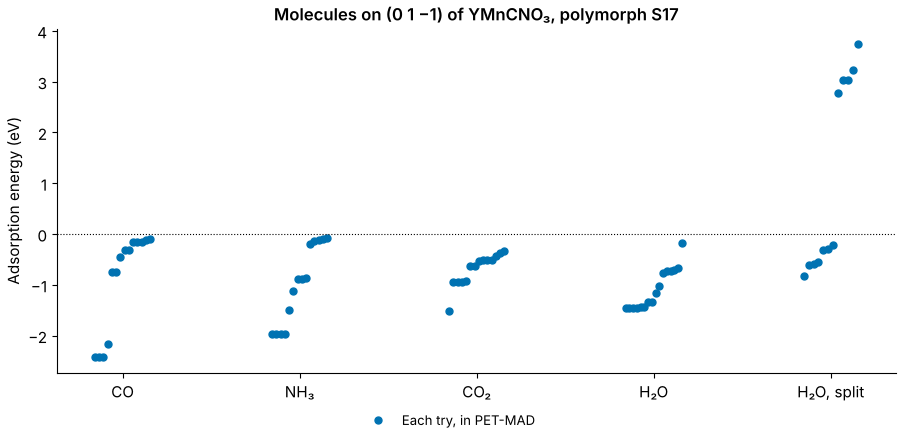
The adsorption energy at the end of each try that counts. Below zero the molecule is bound.

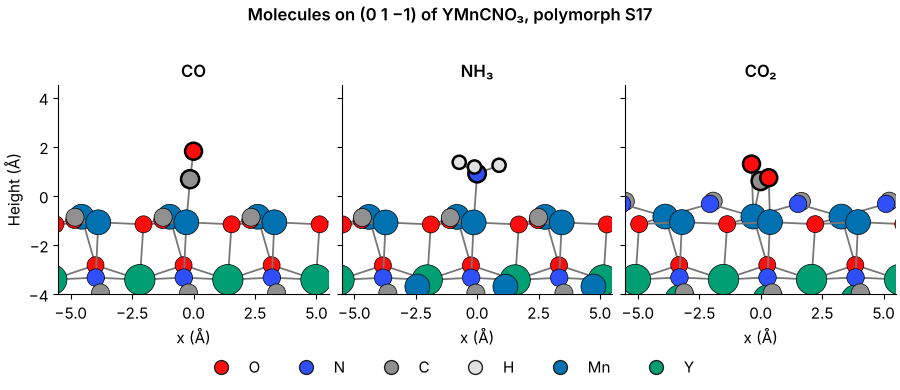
The geometries of the most strongly bound molecules in PET-MAD, seen along y, with a slice of the slab 7.2 Å deep. The molecule's atoms have heavy outlines and are drawn in front, and heights are from the face's outermost atom, which can lie outside the slice.

## Limits

These are static energies at 0 K for one molecule in each cell, with no zero-point energy or entropy. No barrier to splitting was calculated, and a search from random starts can miss the lowest site. Molecules with a spin, such as O₂, were left out, as PET-MAD has none. No try has a value in DFT, so these have no error bar.

## Warnings and later runs

These are from the report's output for this calculation, and apply here too.

PET-MAD usually overbinds CO₂. On other faces, DFT bound it more weakly in 95% of 257 checks, by a median of 0.15 eV, or 28%.
